# Adsorption of small molecules: Ti2Sn3S7O28, polymorph F1

The nominal charges in Ti2Sn3S7O28 are Ti +4, Sn +2, S +6 and O -2.

## Set-up

The slabs are cut from F1-1, the ordering of polymorph F1 that stands for the most weight at 300 K, 59%. Its indices are those of the surface energies.

The adsorption energy is E = E_both − E_slab − E_molecule, which is negative where the molecule binds. It bears on how the crystal takes to air, and on its use as a sensor or a catalyst.

The face is (010), on its best cut. It is the upper side of the (010) slab, whose other side differs and isn't searched. It is in a slab of 160 atoms whose surface cell is 9.86 by 12.26 Å at 84.1°, with one molecule in it. The sites are searched in PET-MAD, an open machine-learned potential trained on r²SCAN, with the D3 dispersion correction added. In each try the molecule is turned at random, lowered at a random place until it touches, and relaxed together with 36 of the slab's atoms. Those over 4 Å under the top are held. Water is also started split, as OH and H. A molecule counts as split if its own bonds have changed. After each try the molecule is taken away and the face relaxed again. If that lies over 0.05 eV under the clean face, the molecule has also set off a change of the face, and E_slab is the changed face's energy. A try doesn't count if it gains over 6 eV, if it only swaps an H with the slab, or if the molecule or a piece of it ends over 4.5 Å from the slab.

## The search

PET-MAD returned −1137.2746 eV for the clean slab, and the following for the molecules alone.

| Molecule | Energy (eV) | Bonds (Å) |
| --- | --- | --- |
| H₂O | −15.3019 | O–H 0.96, O–H 0.96 |
| CO₂ | −24.7570 | C–O 1.16, C–O 1.16 |
| CO | −16.0395 | O–C 1.13 |
| NH₃ | −20.7768 | N–H 1.01, N–H 1.01, N–H 1.01 |

### H₂O

The contacts are the shortest distance from each of the molecule's elements to the slab, and name the molecule's atom first. The height is its mean above the face's outermost atom.

| Started | Ended | Energy (eV) | E_slab (eV) | Adsorption energy (eV) | Its bonds (Å) | Closest contacts (Å) | Height (Å) | Face's largest move (Å) | Counts |
| --- | --- | --- | --- | --- | --- | --- | --- | --- | --- |
| split | whole | −1153.1517 | −1137.2746 | −0.575 | O–H 0.96, O–H 0.96 | H–O 2.01, O–O 2.86 | −0.38 | 0.16 | yes |
| whole | whole | −1153.1440 | −1137.2746 | −0.567 | O–H 0.96, O–H 0.96 | H–O 2.02, O–O 2.82 | −0.38 | 0.21 | yes |
| whole | whole | −1153.1277 | −1137.2746 | −0.551 | O–H 0.96, O–H 0.96 | H–O 2.56, O–O 3.47 | 1.33 | 0.07 | yes |
| whole | whole | −1153.1191 | −1137.2746 | −0.543 | O–H 0.96, O–H 0.96 | H–O 2.91, O–O 3.59 | 3.09 | 0.04 | yes |
| whole | whole | −1153.1050 | −1137.2746 | −0.528 | O–H 0.96, O–H 0.96 | H–O 2.42, O–O 3.38 | 2.56 | 0.10 | yes |
| whole | whole | −1153.0576 | −1137.2746 | −0.481 | O–H 0.96, O–H 0.96 | H–O 2.06, O–O 3.00 | 0.27 | 0.04 | yes |
| whole | whole | −1153.0427 | −1137.2746 | −0.466 | O–H 0.96, O–H 0.96 | H–O 2.80, O–O 3.69 | 0.92 | 0.03 | yes |
| whole | whole | −1153.0199 | −1137.2746 | −0.443 | O–H 0.96, O–H 0.96 | H–O 1.98, O–O 2.86 | −0.06 | 0.04 | yes |
| split | whole | −1152.8959 | −1137.2746 | −0.319 | O–H 0.96, O–H 0.97 | H–O 1.86, O–O 2.47 | −0.99 | 0.59 | yes, though still falling |
| split | split | −1151.1616 | −1137.2746 | 1.415 | O–H 0.98 | H–O 1.06, O–O 1.45 | −1.44 | 0.70 | yes |
| split | split | −1151.0997 | −1137.2746 | 1.477 | O–H 0.98 | H–O 0.97, O–O 1.45 | −1.17 | 0.23 | yes |
| split | split | −1150.9883 | −1137.2746 | 1.588 | O–H 0.97 | H–O 0.97, O–O 1.45 | −1.13 | 0.30 | yes |
| split | split | −1150.4142 | −1137.2746 | 2.162 | O–H 0.97 | H–O 0.97, O–O 3.24 | 0.03 | 0.21 | yes |
| split | split | −1149.8304 | −1137.2746 | 2.746 | O–H 0.97 | H–O 0.98, O–O 2.28 | −0.40 | 0.74 | yes, though still falling |

### CO₂

| Started | Ended | Energy (eV) | E_slab (eV) | Adsorption energy (eV) | Its bonds (Å) | Closest contacts (Å) | Height (Å) | Face's largest move (Å) | Counts |
| --- | --- | --- | --- | --- | --- | --- | --- | --- | --- |
| whole | whole | −1162.5099 | −1137.2746 | −0.478 | C–O 1.16, C–O 1.16 | O–O 2.97, C–O 2.99 | 0.70 | 0.09 | yes |
| whole | whole | −1162.4650 | −1137.2746 | −0.433 | C–O 1.16, C–O 1.16 | C–O 2.82, O–O 2.87 | 0.74 | 0.03 | yes |
| whole | whole | −1162.4283 | −1137.2746 | −0.397 | C–O 1.16, C–O 1.16 | O–O 3.01, C–O 3.05 | 1.01 | 0.03 | yes |
| whole | whole | −1162.4225 | −1137.2746 | −0.391 | C–O 1.16, C–O 1.16 | C–O 2.84, O–O 2.90 | 1.54 | 0.05 | yes |
| whole | whole | −1162.3921 | −1137.2746 | −0.360 | C–O 1.16, C–O 1.16 | O–O 3.25, C–O 3.29 | 3.16 | 0.02 | yes |
| whole | whole | −1162.3647 | −1137.2746 | −0.333 | C–O 1.16, C–O 1.16 | C–O 2.99, O–O 3.10 | 1.86 | 0.04 | yes |
| whole | whole | −1162.3629 | −1137.2746 | −0.331 | C–O 1.16, C–O 1.16 | C–O 2.88, O–O 2.97 | 2.54 | 0.04 | yes |

### CO

| Started | Ended | Energy (eV) | E_slab (eV) | Adsorption energy (eV) | Its bonds (Å) | Closest contacts (Å) | Height (Å) | Face's largest move (Å) | Counts |
| --- | --- | --- | --- | --- | --- | --- | --- | --- | --- |
| whole | whole | −1153.5642 | −1137.2746 | −0.250 | O–C 1.12 | C–O 3.47, O–O 3.64 | 3.41 | 0.02 | yes |
| whole | whole | −1153.5482 | −1137.2746 | −0.234 | O–C 1.12 | C–O 3.08, O–O 3.26 | 2.32 | 0.03 | yes |
| whole | whole | −1153.5481 | −1137.2746 | −0.234 | O–C 1.12 | C–O 3.16, O–O 3.40 | 1.20 | 0.04 | yes |
| whole | whole | −1153.5439 | −1137.2746 | −0.230 | O–C 1.12 | C–O 3.32, O–O 3.61 | 2.21 | 0.04 | yes |
| whole | whole | −1153.5407 | −1137.2746 | −0.227 | O–C 1.12 | O–O 3.06, C–O 3.17 | 0.71 | 0.04 | yes |
| whole | whole | −1153.5332 | −1137.2746 | −0.219 | O–C 1.12 | C–O 3.11, O–O 3.17 | 0.63 | 0.03 | yes |
| whole | whole | −1153.5158 | −1137.2746 | −0.202 | O–C 1.12 | C–O 3.03, O–O 3.12 | 0.78 | 0.03 | yes |

### NH₃

| Started | Ended | Energy (eV) | E_slab (eV) | Adsorption energy (eV) | Its bonds (Å) | Closest contacts (Å) | Height (Å) | Face's largest move (Å) | Counts |
| --- | --- | --- | --- | --- | --- | --- | --- | --- | --- |
| whole | whole | −1158.9528 | −1137.2746 | −0.901 | N–H 1.01, N–H 1.01, N–H 1.01 | H–O 2.35, N–O 2.97 | −0.08 | 0.17 | yes |
| whole | whole | −1158.8199 | −1137.2746 | −0.768 | N–H 1.01, N–H 1.01, N–H 1.01 | H–O 2.18, N–O 2.95 | 0.00 | 0.06 | yes |
| whole | whole | −1158.8174 | −1137.2746 | −0.766 | N–H 1.01, N–H 1.01, N–H 1.01 | H–O 2.32, N–O 2.83 | 0.24 | 0.04 | yes |
| whole | whole | −1158.7102 | −1137.2746 | −0.659 | N–H 1.01, N–H 1.01, N–H 1.01 | H–O 2.64, N–O 3.39 | 2.01 | 0.04 | yes |
| whole | whole | −1158.7102 | −1137.2746 | −0.659 | N–H 1.01, N–H 1.01, N–H 1.01 | H–O 2.40, N–O 3.39 | 1.28 | 0.03 | yes |
| whole | whole | −1158.6458 | −1137.2746 | −0.594 | N–H 1.01, N–H 1.01, N–H 1.02 | H–O 2.53, N–O 3.34 | 3.09 | 0.03 | yes |
| whole | whole | −1158.6200 | −1137.2746 | −0.569 | N–H 1.01, N–H 1.01, N–H 1.01 | H–O 2.21, N–O 3.22 | 2.53 | 0.05 | yes |

For the most strongly bound try, NH₃, E = −1158.9528 − (−1137.2746) − (−20.7768) = −0.901 eV. The whole search took 18 minutes on a machine with 60 CPU cores.

## Result

| Molecule | PET-MAD (eV) | Closest contacts (Å) |
| --- | --- | --- |
| NH₃ | −0.90 | H–O 2.35, N–O 2.97 |
| H₂O | −0.58 | H–O 2.01, O–O 2.86 |
| CO₂ | −0.48 | O–O 2.97, C–O 2.99 |
| CO | −0.25 | C–O 3.47, O–O 3.64 |
| H₂O, split | 1.41 | H–O 1.06, O–O 1.45 |

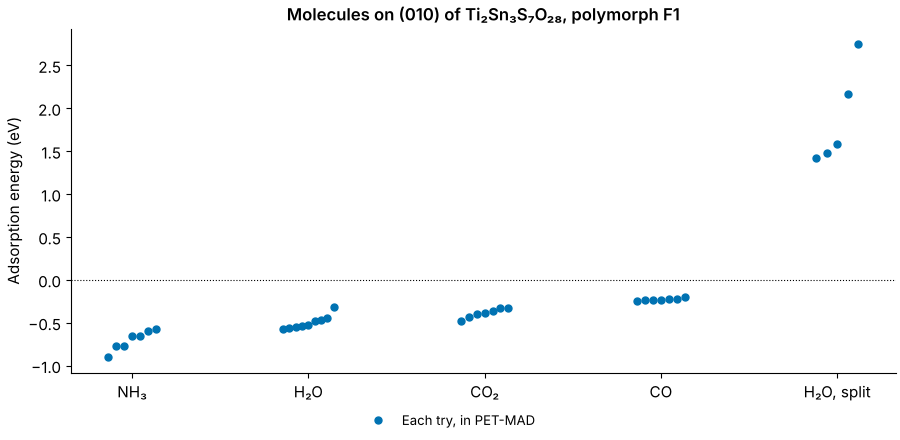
The adsorption energy at the end of each try that counts. Below zero the molecule is bound.

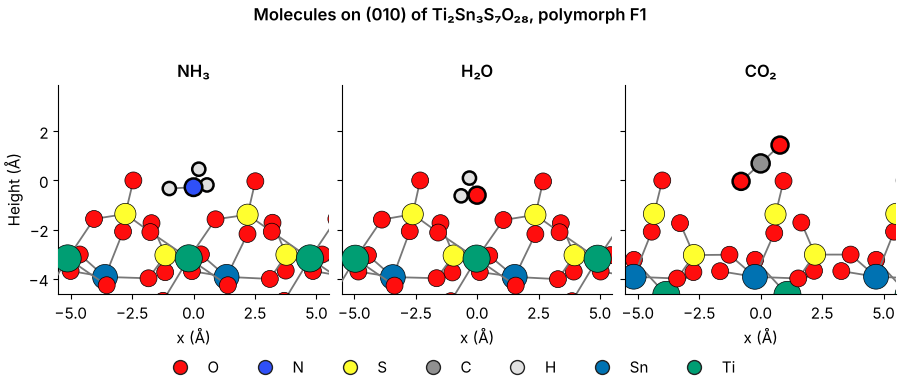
The geometries of the most strongly bound molecules in PET-MAD, seen along y, with a slice of the slab 7.2 Å deep. The molecule's atoms have heavy outlines and are drawn in front, and heights are from the face's outermost atom, which can lie outside the slice.

## Limits

These are static energies at 0 K for one molecule in each cell, with no zero-point energy or entropy. No barrier to splitting was calculated, and a search from random starts can miss the lowest site. Molecules with a spin, such as O₂, were left out, as PET-MAD has none. CO₂ was only started straight, and its lowest try stayed nearly so. Bent and bonded to the face, it might bind far more strongly. No try has a value in DFT, so these have no error bar.

## Warnings and later runs

These are from the report's output for this calculation, and apply here too.

PET-MAD usually overbinds CO₂. On other faces, DFT bound it more weakly in 95% of 257 checks, by a median of 0.15 eV, or 28%.
